# Isotope shifts of the vibrations: BaSrHgPbO4, polymorph F1

The nominal charges in BaSrHgPbO4 are Ba +2, Sr +2, Hg +2, Pb +2 and O -2.

The state of this polymorph that was run is F1-1.

The modes are from r²SCAN+rVV10, in our DFT code.

Changing an isotope changes the masses and leaves the force constants alone, so the shifts show which atoms each line belongs to. The dynamical matrix was built again from the force constants that were calculated for the vibrations at Γ, with each of the elements below in turn given another mass, and modes were paired by the overlap of their eigenvectors. A star marks a pair whose squared overlap is under 0.7, where the new mass mixes neighbouring modes and the shift means little. The masses are physical constants.

| Element | Usual mass (amu) | Substituted mass (amu) |
| --- | --- | --- |
| O | 15.999 | 17.999 |
| Sr | 87.620 | 85.909 |
| Ba | 137.327 | 133.905 |

| cm⁻¹ | Symmetry | O's share (%), and shift with ¹⁸O (cm⁻¹) | Sr's share (%), and shift with ⁸⁶Sr (cm⁻¹) | Ba's share (%), and shift with ¹³⁴Ba (cm⁻¹) |
| --- | --- | --- | --- | --- |
| 44.3 | A′ | 5, -0.15 | 8, 0.04 | 16, 0.09 |
| 53.4 | A″ | 4, -0.14 | 6, 0.03 | 5, 0.04 |
| 65.6 | A′ | 7, -0.29 | 0, 0.00 | 21, 0.17 |
| 87.1 | A″ | 2, -0.12 | 1, 0.00 | 66, 0.72 |
| 87.6 | A′ | 4, -0.24 | 21, 0.18 | 27, 0.29 |
| 99.3 | A″ | 4, -0.27 | 73, 0.72 | 4, 0.06 |
| 123.0 | A′ | 8, -0.59 | 12, 0.14 | 52, 0.81 |
| 152.8 | A′ | 6, -0.55 | 60, 0.92 | 12, 0.24 |
| 174.1 | A′ | 3, -0.41 | 56, 0.97 | 29, 0.64 |
| 222.4 | A″ | 98, -12.50 | 0, 0.00 | 1, 0.02 |
| 233.8 | A′ | 90, -11.96 | 6, 0.14 | 3, 0.09 |
| 237.4 | A″ | 92, -12.46 | 2, 0.06 | 2, 0.05 |
| 259.4 | A′ | 89, -13.21 | 7, 0.19 | 0, 0.01 |
| 265.7 | A′ | 94, -14.26 | 3, 0.09 | 0, 0.01 |
| 279.0 | A″ | 92, -14.71 | 6, 0.17 | 0, 0.01 |
| 282.9 | A″ | 97, -15.73 | 0, 0.01 | 2, 0.07 |
| 332.3 | A′ | 94, -17.79 | 0, 0.01 | 1, 0.04 |
| 371.3 | A′ | 97, -20.66 | 0, 0.00 | 0, 0.02 |
| 513.3 | A′ | 95, -27.95 | 0, 0.00 | 0, 0.00 |
| 564.9 | A′ | 95, -30.89 | 0, 0.00 | 0, 0.00 |
| 606.7 | A′ | 93, -31.93 | 0, 0.00 | 0, 0.00 |

For a small change of mass, or a mode that the element dominates, and unless the mode mixes with a near one of its own symmetry, a shift is close to ω[√(1 − s(1 − m/m′)) − 1], where m and m′ are the two masses and s is the element's share of the kinetic energy. That is exact for a diatomic molecule, and for any mode to first order in the change of mass. For the mode at 607 cm⁻¹ (A′) with ¹⁸O that is 606.7 × [√(1 − 0.925 × 0.1111) − 1] = -32.04 cm⁻¹, against -31.93 from the whole matrix. The shifts are harmonic, and leave out the change of volume and the disorder of a mixture of isotopes.

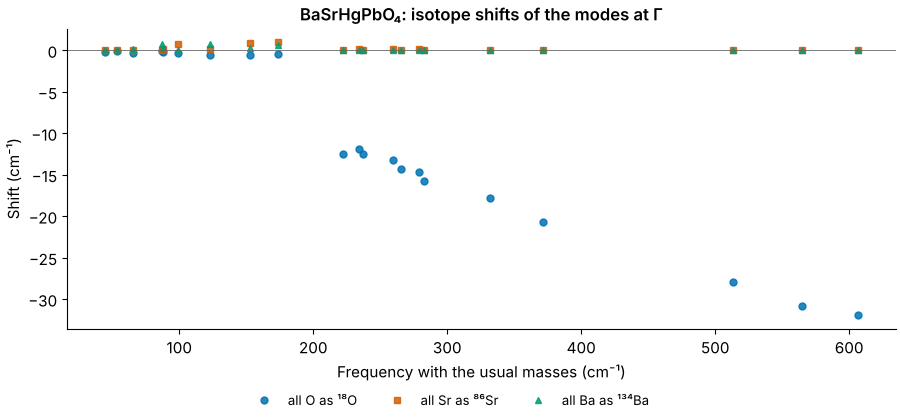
How far each real mode at Γ of polymorph F1 of BaSrHgPbO4 moves when all atoms of one element are given another isotope's mass.
